# Thermal expansion and heat capacity: MgGa2Ge20, polymorph F1

MgGa2Ge20 is treated as an alloy, with no charges.

The phonons here are calculated in the learned interatomic potential that was used for the structure search.

A harmonic crystal doesn't expand. A real one does because its frequencies change with strain, so that straining it can lower the phonons' free energy at the cost of some elastic energy. Two routes are taken. The first expands to first order about the static structure, which gives every direction. The second finds the least of the free energy over several volumes, which also gives the bulk modulus against temperature, but it keeps the static shape of the cell at each volume. Neither includes the change of frequency that the phonons' own amplitudes bring.

Polymorph F1's values are those of ordering F1-1 (R3m, 23 atoms) alone. It stands for 98% of the weight at 300 K, which is its own and that of any other orderings that weren't calculated and are assigned to it. It is periodic, so disorder among the sites isn't included.

## Polymorph F1

The ordering (R3m, 23 atoms) was taken from DFT and relaxed again in the learned potential, since phonons need a structure at rest in the forces that are used. Its volume went from 22.524 to 22.246 Å³ per atom, a change of −1.2%, and the furthest that an atom moved within the cell was 0.024 Å. The conventional cell is then a = 4.033, b = 4.033 and c = 108.966 Å, with α = 90.0°, β = 90.0° and γ = 120.0°.

The force constants come from moving each of the 23 atoms of the primitive cell by ±0.02 Å along three axes, in a supercell of 2139 atoms whose shortest repeat is 38.9 Å. On a mesh of 20×20×2 wave vectors, which avoids Γ, the frequencies reach 8.97 THz and average 5.59 THz. The lowest is 0.30 THz, so none is imaginary.

The mesh's modes are spread as follows, per atom of the crystal. Each mode is divided among the elements by their shares of its kinetic energy.

| Frequency (THz) | All | Mg | Ga | Ge |
| --- | --- | --- | --- | --- |
| 0.00 to 0.30 | 0.0001 | 0.0000 | 0.0000 | 0.0001 |
| 0.30 to 0.60 | 0.0011 | 0.0000 | 0.0001 | 0.0010 |
| 0.60 to 0.90 | 0.0041 | 0.0001 | 0.0004 | 0.0037 |
| 0.90 to 1.20 | 0.0124 | 0.0004 | 0.0020 | 0.0100 |
| 1.20 to 1.50 | 0.0276 | 0.0010 | 0.0050 | 0.0216 |
| 1.50 to 1.79 | 0.0466 | 0.0016 | 0.0062 | 0.0388 |
| 1.79 to 2.09 | 0.1211 | 0.0025 | 0.0127 | 0.1058 |
| 2.09 to 2.39 | 0.1985 | 0.0038 | 0.0226 | 0.1721 |
| 2.39 to 2.69 | 0.2224 | 0.0019 | 0.0197 | 0.2009 |
| 2.69 to 2.99 | 0.1537 | 0.0017 | 0.0144 | 0.1376 |
| 2.99 to 3.29 | 0.1324 | 0.0012 | 0.0117 | 0.1195 |
| 3.29 to 3.59 | 0.1104 | 0.0006 | 0.0077 | 0.1021 |
| 3.59 to 3.89 | 0.0216 | 0.0003 | 0.0017 | 0.0197 |
| 3.89 to 4.19 | 0.0241 | 0.0008 | 0.0013 | 0.0220 |
| 4.19 to 4.49 | 0.0561 | 0.0095 | 0.0047 | 0.0419 |
| 4.49 to 4.79 | 0.0438 | 0.0049 | 0.0047 | 0.0342 |
| 4.79 to 5.09 | 0.0450 | 0.0016 | 0.0036 | 0.0398 |
| 5.09 to 5.38 | 0.0782 | 0.0041 | 0.0144 | 0.0597 |
| 5.38 to 5.68 | 0.0977 | 0.0055 | 0.0107 | 0.0815 |
| 5.68 to 5.98 | 0.1087 | 0.0122 | 0.0261 | 0.0704 |
| 5.98 to 6.28 | 0.0507 | 0.0054 | 0.0077 | 0.0376 |
| 6.28 to 6.58 | 0.0761 | 0.0056 | 0.0093 | 0.0611 |
| 6.58 to 6.88 | 0.0939 | 0.0032 | 0.0080 | 0.0827 |
| 6.88 to 7.18 | 0.0989 | 0.0020 | 0.0107 | 0.0862 |
| 7.18 to 7.48 | 0.0877 | 0.0010 | 0.0142 | 0.0724 |
| 7.48 to 7.78 | 0.0758 | 0.0036 | 0.0092 | 0.0630 |
| 7.78 to 8.08 | 0.2112 | 0.0075 | 0.0152 | 0.1885 |
| 8.08 to 8.38 | 0.4498 | 0.0156 | 0.0092 | 0.4249 |
| 8.38 to 8.67 | 0.3072 | 0.0267 | 0.0068 | 0.2737 |
| 8.67 to 8.97 | 0.0432 | 0.0061 | 0.0010 | 0.0360 |

### Heat capacity and entropy

With x = hν/kT, a mode adds k·x²eˣ/(eˣ − 1)² to the heat capacity, k[x/(eˣ − 1) − ln(1 − e⁻ˣ)] to the entropy, and hν/2 + kT ln(1 − e⁻ˣ) to the free energy. These are averaged over the mesh, and given per atom. The mean square frequency is 37.41 THz², which corresponds to a Debye temperature of (h/k)·√(5⟨ν²⟩/3) = 379 K.

| T (K) | Free energy (meV) | Energy (meV) | Entropy (k) | Cv (k) | Cv (J/(g K)) |
| --- | --- | --- | --- | --- | --- |
| 0 | 34.66 | 34.66 | 0.0000 | 0.0000 | 0.0000 |
| 30 | 34.59 | 34.91 | 0.1240 | 0.3406 | 0.0403 |
| 40 | 34.43 | 35.30 | 0.2533 | 0.5677 | 0.0672 |
| 50 | 34.14 | 35.88 | 0.4036 | 0.7856 | 0.0929 |
| 75 | 32.83 | 38.14 | 0.8208 | 1.2975 | 0.1535 |
| 100 | 30.60 | 41.41 | 1.2548 | 1.7221 | 0.2037 |
| 125 | 27.44 | 45.48 | 1.6749 | 2.0371 | 0.2410 |
| 150 | 23.40 | 50.12 | 2.0673 | 2.2617 | 0.2676 |
| 200 | 12.96 | 60.52 | 2.7600 | 2.5377 | 0.3002 |
| 250 | −0.23 | 71.81 | 3.3440 | 2.6881 | 0.3180 |
| 300 | −15.74 | 83.60 | 3.8426 | 2.7768 | 0.3285 |
| 350 | −33.25 | 95.70 | 4.2752 | 2.8330 | 0.3352 |
| 400 | −52.50 | 107.99 | 4.6561 | 2.8706 | 0.3396 |
| 450 | −73.31 | 120.42 | 4.9958 | 2.8969 | 0.3427 |
| 500 | −95.51 | 132.94 | 5.3021 | 2.9160 | 0.3450 |
| 600 | −143.56 | 158.19 | 5.8361 | 2.9412 | 0.3480 |
| 700 | −195.86 | 183.60 | 6.2908 | 2.9566 | 0.3498 |
| 800 | −251.81 | 209.13 | 6.6863 | 2.9667 | 0.3510 |
| 900 | −310.97 | 234.73 | 7.0361 | 2.9736 | 0.3518 |
| 1000 | −372.98 | 260.37 | 7.3497 | 2.9786 | 0.3524 |

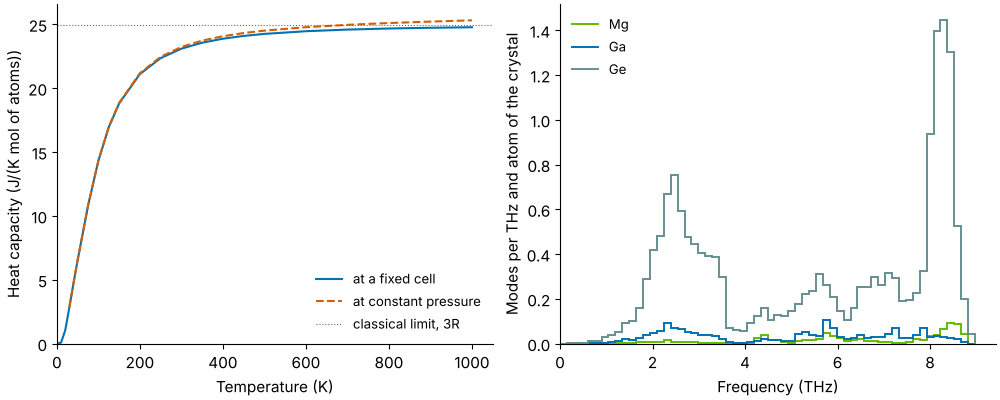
The lattice's heat capacity in F1 (left), and the density of the phonons from which it comes, divided among the elements by their shares of each mode's kinetic energy (right).

### Stiffness

The cell was strained by ±0.6% in each of the six Voigt directions, with shears as engineering strains, and its atoms were relaxed each time. x, y and z are the Cartesian axes in which the conventional cell's unit vectors are a = (−0.500, 0.866, 0.000), b = (1.000, 0.000, 0.000), c = (0.000, 0.000, −1.000). Stresses are in GPa, and positive in tension.

| Strain | xx | yy | zz | yz | xz | xy | Energy (meV/atom) | Largest shift (Å) |
| --- | --- | --- | --- | --- | --- | --- | --- | --- |
| +xx | 0.851 | 0.247 | 0.164 | 0.006 | 0.000 | 0.000 | 0.357 | 0.021 |
| −xx | −0.886 | −0.255 | −0.170 | −0.006 | 0.000 | 0.000 | 0.367 | 0.021 |
| +yy | 0.243 | 0.855 | 0.164 | −0.006 | 0.000 | 0.000 | 0.358 | 0.020 |
| −yy | −0.259 | −0.882 | −0.170 | 0.006 | 0.000 | 0.000 | 0.365 | 0.021 |
| +zz | 0.162 | 0.162 | 0.894 | 0.000 | 0.000 | 0.000 | 0.374 | 0.006 |
| −zz | −0.172 | −0.172 | −0.921 | 0.000 | 0.000 | 0.000 | 0.382 | 0.006 |
| +yz | 0.005 | −0.005 | −0.002 | 0.274 | 0.000 | 0.000 | 0.114 | 0.006 |
| −yz | −0.007 | 0.007 | −0.002 | −0.274 | 0.000 | 0.000 | 0.114 | 0.006 |
| +xz | 0.001 | −0.001 | −0.002 | 0.000 | 0.274 | 0.006 | 0.114 | 0.006 |
| −xz | 0.001 | −0.001 | −0.002 | 0.000 | −0.274 | −0.006 | 0.114 | 0.006 |
| +xy | 0.001 | −0.004 | 0.001 | 0.000 | 0.006 | 0.309 | 0.129 | 0.021 |
| −xy | 0.001 | −0.004 | 0.001 | 0.000 | −0.006 | −0.309 | 0.129 | 0.021 |

Each column of the stiffness is the difference between two such stresses over 0.012. So C₁₁ = (0.851 − (−0.886))/0.012 = 144.8 GPa. Making the matrix symmetric and giving it the relaxed structure's symmetry changes no entry by more than 0.1 GPa.

| C (GPa) | xx | yy | zz | yz | xz | xy |
| --- | --- | --- | --- | --- | --- | --- |
| xx | 144.8 | 41.9 | 27.8 | 1.0 | 0.0 | 0.0 |
| yy | 41.9 | 144.8 | 27.8 | −1.0 | 0.0 | 0.0 |
| zz | 27.8 | 27.8 | 151.2 | 0.0 | 0.0 | 0.0 |
| yz | 1.0 | −1.0 | 0.0 | 45.6 | 0.0 | 0.0 |
| xz | 0.0 | 0.0 | 0.0 | 0.0 | 45.6 | 1.0 |
| xy | 0.0 | 0.0 | 0.0 | 0.0 | 1.0 | 51.5 |

Its least eigenvalue is 45.5 GPa, so it resists every strain. Its inverse is the compliance S, and one over the sum of S's upper left nine entries is the static bulk modulus under even pressure, 70.6 GPa.

### Grüneisen parameters

The force constants were calculated again in each of the twelve strained cells. A mode with eigenvector e and angular frequency ω then has γᵢ = −⟨e|∂D/∂εᵢ|e⟩/(2ω²) = −∂ln ω/∂εᵢ, where D is the dynamical matrix, and its volume parameter is the mean of γ along x, y and z. The optical modes at Γ are these. Each tensor is given the relaxed structure's symmetry, since a supercell can have less. Modes within 0.005 THz share their mean.

| Mode | THz | Mostly | γ xx | γ yy | γ zz | γ volume |
| --- | --- | --- | --- | --- | --- | --- |
| 4 | 0.76 | Ge 99% | 0.26 | 0.26 | 0.73 | 0.42 |
| 5 | 0.76 | Ge 99% | 0.26 | 0.26 | 0.73 | 0.42 |
| 6 | 0.78 | Ge 79% | 0.13 | 0.13 | 0.83 | 0.36 |
| 7 | 0.78 | Ge 79% | 0.13 | 0.13 | 0.83 | 0.36 |
| 8 | 1.29 | Ge 84% | −0.09 | −0.09 | −0.17 | −0.11 |
| 9 | 1.29 | Ge 84% | −0.09 | −0.09 | −0.17 | −0.11 |
| 10 | 1.35 | Ge 99% | 0.11 | 0.11 | 0.06 | 0.10 |
| 11 | 1.36 | Ge 99% | 0.11 | 0.11 | 0.06 | 0.10 |
| 12 | 1.45 | Ge 96% | 0.76 | 0.76 | 2.59 | 1.37 |
| 13 | 1.49 | Ge 83% | 0.95 | 0.95 | 2.18 | 1.36 |
| 14 | 1.60 | Ge 96% | −0.14 | −0.14 | −0.78 | −0.35 |
| 15 | 1.60 | Ge 96% | −0.14 | −0.14 | −0.78 | −0.35 |
| 16 | 1.70 | Ge 99% | −0.09 | −0.09 | −0.95 | −0.38 |
| 17 | 1.70 | Ge 99% | −0.09 | −0.09 | −0.95 | −0.38 |
| 18 | 1.77 | Ge 100% | −0.18 | −0.18 | −1.67 | −0.68 |
| 19 | 1.77 | Ge 100% | −0.18 | −0.18 | −1.67 | −0.68 |
| 20 | 1.83 | Ge 100% | −0.26 | −0.26 | −1.92 | −0.81 |
| 21 | 1.83 | Ge 100% | −0.26 | −0.26 | −1.92 | −0.81 |
| 22 | 1.84 | Ge 100% | −0.25 | −0.25 | −1.86 | −0.79 |
| 23 | 1.84 | Ge 100% | −0.25 | −0.25 | −1.86 | −0.79 |
| 24 | 2.17 | Ga 55% | 1.22 | 1.22 | 0.24 | 0.89 |
| 25 | 2.17 | Ga 55% | 1.22 | 1.22 | 0.24 | 0.89 |
| 26 | 2.86 | Ge 94% | 0.89 | 0.89 | 1.91 | 1.23 |
| 27 | 2.88 | Ge 88% | 0.73 | 0.73 | 2.37 | 1.27 |
| 28 | 4.07 | Ge 99% | 0.90 | 0.90 | 1.69 | 1.17 |
| 29 | 4.12 | Ge 87% | 0.67 | 0.67 | 2.48 | 1.27 |
| 30 | 4.90 | Ge 100% | 0.67 | 0.67 | 2.61 | 1.32 |
| 31 | 5.10 | Ge 85% | 0.95 | 0.95 | 1.19 | 1.03 |
| 32 | 5.66 | Ge 84% | 0.79 | 0.79 | 1.24 | 0.94 |
| 33 | 5.93 | Ge 77% | 1.01 | 1.01 | 1.03 | 1.02 |
| 34 | 6.22 | Ga 46% | 1.58 | 1.58 | 1.59 | 1.59 |
| 35 | 6.22 | Ga 46% | 1.58 | 1.58 | 1.59 | 1.59 |
| 36 | 6.40 | Ge 90% | 0.84 | 0.84 | 0.34 | 0.67 |
| 37 | 6.85 | Ge 54% | 1.21 | 1.21 | 1.86 | 1.42 |
| 38 | 7.25 | Ge 57% | 1.74 | 1.74 | 1.19 | 1.56 |
| 39 | 7.25 | Ge 57% | 1.74 | 1.74 | 1.19 | 1.56 |
| 40 | 7.44 | Ge 86% | 0.88 | 0.88 | 2.23 | 1.33 |
| 41 | 7.48 | Ge 75% | 0.75 | 0.75 | 2.45 | 1.32 |
| 42 | 7.94 | Ge 69% | 0.90 | 0.90 | 1.83 | 1.21 |
| 43 | 7.95 | Mg 52% | 1.81 | 1.81 | 1.51 | 1.71 |
| 44 | 7.95 | Mg 52% | 1.81 | 1.81 | 1.51 | 1.71 |
| 45 | 8.01 | Ge 86% | 0.76 | 0.76 | 1.85 | 1.12 |
| 46 | 8.34 | Ge 73% | 0.80 | 0.80 | 1.73 | 1.11 |
| 47 | 8.47 | Ge 95% | 0.75 | 0.75 | 1.58 | 1.03 |
| 48 | 8.47 | Ge 100% | 1.34 | 1.34 | 0.95 | 1.21 |
| 49 | 8.47 | Ge 100% | 1.34 | 1.34 | 0.95 | 1.21 |
| 50 | 8.48 | Ge 100% | 1.34 | 1.34 | 0.95 | 1.21 |
| 51 | 8.48 | Ge 100% | 1.34 | 1.34 | 0.95 | 1.21 |
| 52 | 8.50 | Ge 100% | 1.39 | 1.39 | 0.93 | 1.23 |
| 53 | 8.50 | Ge 100% | 1.39 | 1.39 | 0.93 | 1.23 |
| 54 | 8.52 | Ge 100% | 1.36 | 1.36 | 0.90 | 1.20 |
| 55 | 8.53 | Ge 100% | 1.36 | 1.36 | 0.90 | 1.20 |
| 56 | 8.56 | Ge 100% | 1.34 | 1.34 | 0.82 | 1.17 |
| 57 | 8.56 | Ge 100% | 1.34 | 1.34 | 0.82 | 1.17 |
| 58 | 8.62 | Ge 100% | 1.32 | 1.32 | 0.74 | 1.13 |
| 59 | 8.63 | Ge 100% | 1.32 | 1.32 | 0.74 | 1.13 |
| 60 | 8.68 | Ge 92% | 0.75 | 0.75 | 1.61 | 1.04 |
| 61 | 8.71 | Ge 100% | 1.31 | 1.31 | 0.66 | 1.09 |
| 62 | 8.71 | Ge 100% | 1.31 | 1.31 | 0.66 | 1.09 |
| 63 | 8.79 | Ge 99% | 0.75 | 0.75 | 1.51 | 1.00 |
| 64 | 8.82 | Ge 100% | 1.27 | 1.27 | 0.64 | 1.06 |
| 65 | 8.82 | Ge 100% | 1.27 | 1.27 | 0.64 | 1.06 |
| 66 | 8.90 | Ge 100% | 1.25 | 1.25 | 0.56 | 1.02 |
| 67 | 8.90 | Ge 100% | 1.25 | 1.25 | 0.56 | 1.02 |
| 68 | 8.92 | Ge 99% | 0.71 | 0.71 | 1.50 | 0.98 |
| 69 | 8.98 | Ge 100% | 0.74 | 0.74 | 1.42 | 0.97 |

Over the whole mesh, with the branches numbered by frequency at each wave vector:

| Branch | Range (THz) | Mean γ | Its standard deviation | Heat capacity at 300 K (k) | Mostly |
| --- | --- | --- | --- | --- | --- |
| 1 | 0.30 to 2.30 | −0.23 | 0.60 | 0.994 | Ge 65% |
| 2 | 0.33 to 2.39 | 0.03 | 0.24 | 0.993 | Ge 75% |
| 3 | 0.49 to 2.42 | −0.01 | 0.29 | 0.992 | Ge 90% |
| 4 | 0.63 to 2.47 | 0.01 | 0.28 | 0.991 | Ge 88% |
| 5 | 0.66 to 2.54 | 0.03 | 0.26 | 0.991 | Ge 89% |
| 6 | 0.95 to 2.58 | 0.04 | 0.28 | 0.990 | Ge 90% |
| 7 | 0.98 to 2.66 | 0.06 | 0.26 | 0.989 | Ge 88% |
| 8 | 1.13 to 2.69 | 0.11 | 0.28 | 0.989 | Ge 88% |
| 9 | 1.22 to 2.79 | 0.13 | 0.27 | 0.988 | Ge 89% |
| 10 | 1.25 to 2.87 | 0.11 | 0.24 | 0.987 | Ge 90% |
| 11 | 1.43 to 3.04 | 0.09 | 0.27 | 0.987 | Ge 91% |
| 12 | 1.46 to 3.12 | 0.08 | 0.37 | 0.986 | Ge 92% |
| 13 | 1.60 to 3.19 | 0.04 | 0.36 | 0.985 | Ge 92% |
| 14 | 1.62 to 3.35 | 0.01 | 0.37 | 0.985 | Ge 92% |
| 15 | 1.72 to 3.42 | −0.03 | 0.34 | 0.985 | Ge 95% |
| 16 | 1.74 to 3.46 | 0.04 | 0.35 | 0.984 | Ge 92% |
| 17 | 1.78 to 3.49 | 0.14 | 0.35 | 0.984 | Ge 92% |
| 18 | 1.81 to 3.53 | 0.28 | 0.27 | 0.983 | Ge 91% |
| 19 | 1.83 to 3.55 | 0.37 | 0.29 | 0.982 | Ge 89% |
| 20 | 1.84 to 3.57 | 0.38 | 0.21 | 0.980 | Ge 91% |
| 21 | 1.85 to 3.59 | 0.40 | 0.23 | 0.979 | Ge 89% |
| 22 | 1.87 to 3.60 | 0.36 | 0.21 | 0.978 | Ge 92% |
| 23 | 1.88 to 3.62 | 0.31 | 0.19 | 0.976 | Ge 95% |
| 24 | 2.18 to 4.47 | 1.26 | 0.44 | 0.967 | Ge 72% |
| 25 | 2.20 to 5.39 | 1.35 | 0.29 | 0.962 | Ge 70% |
| 26 | 2.52 to 5.44 | 1.32 | 0.20 | 0.958 | Ge 80% |
| 27 | 3.12 to 5.59 | 1.28 | 0.15 | 0.955 | Ge 83% |
| 28 | 3.63 to 5.64 | 1.23 | 0.13 | 0.951 | Ge 85% |
| 29 | 4.03 to 5.74 | 1.19 | 0.12 | 0.948 | Ge 86% |
| 30 | 4.36 to 5.84 | 1.14 | 0.09 | 0.944 | Ge 90% |
| 31 | 4.70 to 5.95 | 1.12 | 0.10 | 0.941 | Ge 88% |
| 32 | 4.99 to 6.13 | 1.11 | 0.12 | 0.938 | Ge 85% |
| 33 | 5.26 to 6.20 | 1.19 | 0.21 | 0.934 | Ge 73% |
| 34 | 5.45 to 6.33 | 1.16 | 0.22 | 0.931 | Ge 76% |
| 35 | 5.55 to 6.47 | 1.36 | 0.23 | 0.928 | Ge 59% |
| 36 | 5.75 to 6.64 | 1.37 | 0.21 | 0.924 | Ge 58% |
| 37 | 6.03 to 6.86 | 1.39 | 0.16 | 0.916 | Ge 74% |
| 38 | 6.21 to 7.25 | 1.36 | 0.08 | 0.910 | Ge 89% |
| 39 | 6.35 to 7.28 | 1.38 | 0.08 | 0.907 | Ge 85% |
| 40 | 6.41 to 7.37 | 1.41 | 0.08 | 0.904 | Ge 83% |
| 41 | 6.45 to 7.58 | 1.43 | 0.09 | 0.900 | Ge 81% |
| 42 | 6.47 to 7.84 | 1.38 | 0.10 | 0.897 | Ge 83% |
| 43 | 6.49 to 7.98 | 1.34 | 0.10 | 0.893 | Ge 86% |
| 44 | 6.51 to 8.02 | 1.34 | 0.10 | 0.889 | Ge 89% |
| 45 | 6.52 to 8.10 | 1.33 | 0.11 | 0.887 | Ge 90% |
| 46 | 6.52 to 8.28 | 1.31 | 0.11 | 0.885 | Ge 91% |
| 47 | 6.97 to 8.47 | 1.33 | 0.14 | 0.883 | Ge 90% |
| 48 | 7.61 to 8.47 | 1.39 | 0.08 | 0.876 | Ge 82% |
| 49 | 7.82 to 8.47 | 1.39 | 0.08 | 0.875 | Ge 81% |
| 50 | 7.96 to 8.47 | 1.41 | 0.08 | 0.872 | Ge 97% |
| 51 | 7.97 to 8.48 | 1.40 | 0.09 | 0.871 | Ge 95% |
| 52 | 7.97 to 8.49 | 1.38 | 0.08 | 0.871 | Ge 97% |
| 53 | 8.01 to 8.50 | 1.37 | 0.09 | 0.870 | Ge 96% |
| 54 | 8.04 to 8.52 | 1.36 | 0.09 | 0.869 | Ge 96% |
| 55 | 8.05 to 8.52 | 1.36 | 0.09 | 0.868 | Ge 95% |
| 56 | 8.09 to 8.55 | 1.35 | 0.08 | 0.868 | Ge 95% |
| 57 | 8.12 to 8.56 | 1.33 | 0.07 | 0.867 | Ge 97% |
| 58 | 8.16 to 8.62 | 1.33 | 0.08 | 0.866 | Ge 96% |
| 59 | 8.21 to 8.62 | 1.32 | 0.08 | 0.865 | Ge 96% |
| 60 | 8.21 to 8.65 | 1.31 | 0.10 | 0.865 | Ge 95% |
| 61 | 8.25 to 8.70 | 1.30 | 0.09 | 0.863 | Ge 95% |
| 62 | 8.26 to 8.71 | 1.29 | 0.10 | 0.863 | Ge 95% |
| 63 | 8.29 to 8.78 | 1.28 | 0.11 | 0.862 | Ge 94% |
| 64 | 8.31 to 8.81 | 1.27 | 0.11 | 0.861 | Ge 93% |
| 65 | 8.33 to 8.81 | 1.27 | 0.13 | 0.860 | Ge 91% |
| 66 | 8.36 to 8.89 | 1.25 | 0.12 | 0.859 | Ge 91% |
| 67 | 8.39 to 8.89 | 1.22 | 0.11 | 0.858 | Ge 92% |
| 68 | 8.41 to 8.91 | 1.22 | 0.14 | 0.857 | Ge 89% |
| 69 | 8.51 to 8.97 | 1.38 | 0.22 | 0.854 | Ge 53% |

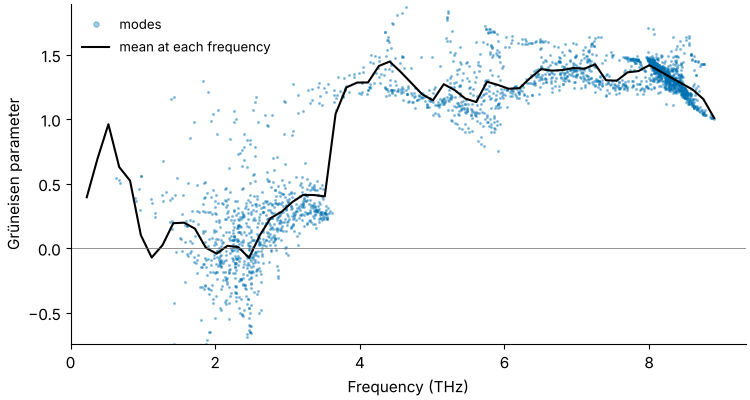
The volume Grüneisen parameters of 2,500 modes of F1 picked at random from the mesh, of which 7 lie outside the plot. A positive one softens as the crystal swells. Modes with a negative one hold 11.7% of the heat capacity at 300 K.

### Expansion to first order

Warming at a fixed cell builds up a thermal pressure, positive in compression, whose slope with temperature is Σ c·γᵢ/V over the modes, where c is a mode's heat capacity. Letting the cell yield turns that into α = S·Σ c·γ/V. At 300 K, Cv = 2.7768 k per atom and V = 22.246 Å³ per atom, so Cv/V = 1.7234 MPa/K.

| Direction | γ, weighted by heat capacity | Thermal pressure's slope (MPa/K) | α (10⁻⁶/K) |
| --- | --- | --- | --- |
| xx | 0.848 | 1.462 | 6.56 |
| yy | 0.848 | 1.462 | 6.56 |
| zz | 0.961 | 1.657 | 8.54 |
| yz | 0.000 | 0.000 | 0.00 |
| xz | 0.000 | 0.000 | 0.00 |
| xy | 0.000 | 0.000 | 0.00 |

The first three add up to a volume coefficient of 21.7×10⁻⁶/K, and the shears are engineering strains. The tensor's principal values are 6.6, 6.6, 8.5×10⁻⁶/K. Zero-point motion alone swells the static cell by 0.40% in volume. The heat capacity at constant pressure adds T·V·α·C·α, which is 0.0161 k per atom at 300 K.

| T (K) | γ = αBV/Cv | α along a (10⁻⁶/K) | along b | along c | α volume | Volume over the static one (%) | Cp (J/(K mol of atoms)) |
| --- | --- | --- | --- | --- | --- | --- | --- |
| 30 | 0.151 | −0.14 | −0.14 | 0.74 | 0.45 | 0.403 | 2.832 |
| 40 | 0.237 | −0.03 | −0.03 | 1.25 | 1.18 | 0.404 | 4.720 |
| 50 | 0.339 | 0.26 | 0.26 | 1.81 | 2.34 | 0.406 | 6.532 |
| 75 | 0.561 | 1.52 | 1.52 | 3.37 | 6.40 | 0.416 | 10.791 |
| 100 | 0.694 | 2.85 | 2.85 | 4.80 | 10.50 | 0.438 | 14.329 |
| 125 | 0.767 | 3.92 | 3.92 | 5.89 | 13.74 | 0.468 | 16.960 |
| 150 | 0.810 | 4.71 | 4.71 | 6.69 | 16.11 | 0.506 | 18.842 |
| 200 | 0.855 | 5.69 | 5.69 | 7.68 | 19.07 | 0.594 | 21.169 |
| 250 | 0.876 | 6.24 | 6.24 | 8.22 | 20.70 | 0.694 | 22.452 |
| 300 | 0.888 | 6.56 | 6.56 | 8.54 | 21.66 | 0.800 | 23.222 |
| 350 | 0.895 | 6.77 | 6.77 | 8.74 | 22.28 | 0.910 | 23.720 |
| 400 | 0.899 | 6.90 | 6.90 | 8.88 | 22.69 | 1.023 | 24.063 |
| 450 | 0.902 | 7.00 | 7.00 | 8.97 | 22.97 | 1.137 | 24.312 |
| 500 | 0.905 | 7.07 | 7.07 | 9.04 | 23.18 | 1.252 | 24.501 |
| 600 | 0.908 | 7.16 | 7.16 | 9.14 | 23.46 | 1.485 | 24.769 |
| 700 | 0.909 | 7.22 | 7.22 | 9.19 | 23.63 | 1.721 | 24.954 |
| 800 | 0.910 | 7.26 | 7.26 | 9.23 | 23.74 | 1.958 | 25.095 |
| 900 | 0.911 | 7.28 | 7.28 | 9.25 | 23.82 | 2.196 | 25.209 |
| 1000 | 0.912 | 7.30 | 7.30 | 9.27 | 23.87 | 2.434 | 25.307 |

Under 30 K the mesh is too coarse for the few modes that count.

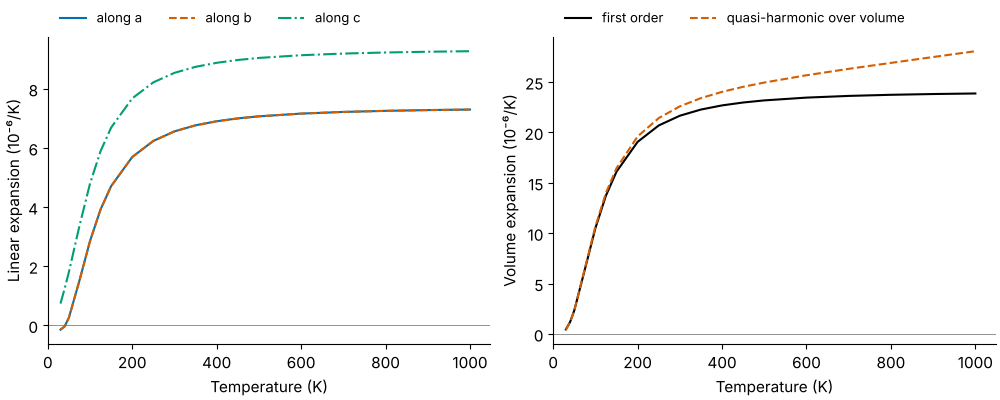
The coefficients of thermal expansion of F1, along the conventional cell's axes to first order (left) and of its volume (right). The quasi-harmonic curve ends where its least free energy leaves the volumes in the fit, or at 1,000 K.

### The quasi-harmonic approximation over volume

At each of these volumes the cell's shape and the atoms were relaxed in the static potential, and the phonons were calculated again. Energies are in meV per atom, the static one being measured from the static minimum.

| Change (%) | Volume (Å³/atom) | Static energy | Static pressure (GPa) | Lowest mode (THz) | Mean (THz) | Phonons' free energy at 0 K | 300 K | 600 K | 900 K | In the fit |
| --- | --- | --- | --- | --- | --- | --- | --- | --- | --- | --- |
| −3.5 | 21.468 | 6.42 | 2.733 | 0.30 | 5.815 | 36.07 | −13.04 | −138.58 | −303.61 | yes |
| −2.0 | 21.801 | 2.04 | 1.495 | 0.30 | 5.717 | 35.47 | −14.16 | −140.65 | −306.66 | yes |
| −1.0 | 22.024 | 0.50 | 0.726 | 0.30 | 5.652 | 35.06 | −14.95 | −142.10 | −308.81 | yes |
| 0.0 | 22.246 | 0.00 | 0.000 | 0.30 | 5.588 | 34.66 | −15.74 | −143.57 | −310.97 | yes |
| 1.0 | 22.469 | 0.48 | −0.686 | 0.30 | 5.525 | 34.27 | −16.52 | −145.01 | −313.11 | yes |
| 2.0 | 22.691 | 1.89 | −1.335 | 0.29 | 5.462 | 33.89 | −17.30 | −146.47 | −315.27 | yes |
| 3.5 | 23.025 | 5.63 | −2.241 | 0.29 | 5.371 | 33.32 | −18.48 | −148.67 | −318.53 | yes |
| 5.0 | 23.358 | 11.17 | −3.074 | 0.29 | 5.281 | 32.76 | −19.66 | −150.88 | −321.79 | yes |
| 7.0 | 23.803 | 21.13 | −4.078 | 0.29 | 5.162 | 32.02 | −21.27 | −153.91 | −326.28 | yes |
| 9.5 | 24.360 | 37.24 | −5.177 | 0.28 | 5.017 | 31.12 | −23.31 | −157.77 | −332.01 | yes |

The static energy is fitted by a third-order Birch–Murnaghan curve, which gives the calculated pressures within 0.01 GPa, and the phonons' free energy by a parabola, which misses it at 300 K by at most 0.019 meV per atom. Their sum F is least at the equilibrium volume. There B = V·∂²F/∂V², α = (∂s/∂V)/B with s the entropy, and Cp = Cv + T·V·B·α².

| T (K) | Volume (Å³/atom) | B (GPa) | α volume (10⁻⁶/K) | The same to first order | Cp (J/(K mol of atoms)) |
| --- | --- | --- | --- | --- | --- |
| 0 | 22.3359 | 69.6 | 0.0 | 0.0 | 0.000 |
| 50 | 22.3366 | 69.6 | 2.3 | 2.3 | 6.557 |
| 75 | 22.3388 | 69.5 | 6.5 | 6.4 | 10.842 |
| 100 | 22.3438 | 69.3 | 10.7 | 10.5 | 14.390 |
| 125 | 22.3503 | 69.2 | 14.0 | 13.7 | 17.021 |
| 150 | 22.3590 | 69.0 | 16.5 | 16.1 | 18.899 |
| 200 | 22.3792 | 68.6 | 19.6 | 19.1 | 21.218 |
| 250 | 22.4024 | 68.1 | 21.4 | 20.7 | 22.495 |
| 300 | 22.4270 | 67.7 | 22.6 | 21.7 | 23.262 |
| 350 | 22.4530 | 67.2 | 23.4 | 22.3 | 23.759 |
| 400 | 22.4797 | 66.7 | 24.0 | 22.7 | 24.103 |
| 450 | 22.5072 | 66.3 | 24.5 | 23.0 | 24.353 |
| 500 | 22.5347 | 65.8 | 25.0 | 23.2 | 24.545 |
| 600 | 22.5918 | 64.8 | 25.7 | 23.5 | 24.822 |
| 700 | 22.6511 | 63.9 | 26.3 | 23.6 | 25.020 |
| 800 | 22.7111 | 62.9 | 26.9 | 23.7 | 25.178 |
| 900 | 22.7733 | 61.9 | 27.5 | 23.8 | 25.314 |
| 1000 | 22.8362 | 60.9 | 28.1 | 23.9 | 25.436 |

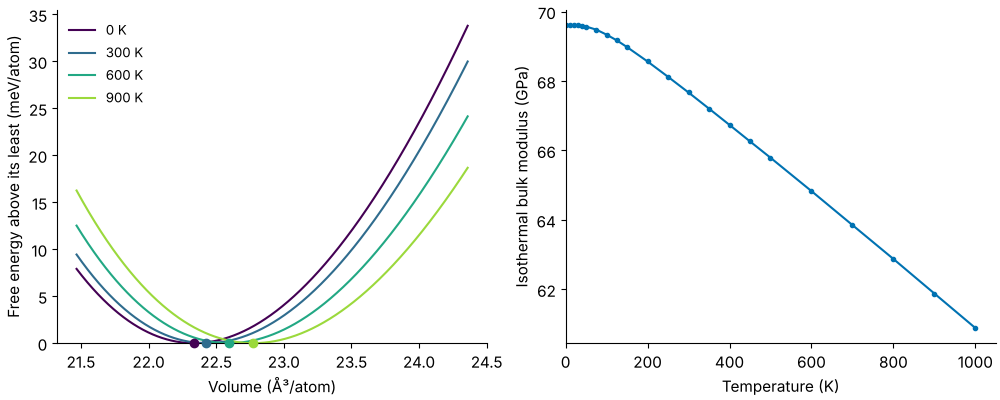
The fitted quasi-harmonic free energy of F1 against volume, each curve measured from its own lowest value, with a dot on each minimum that lies inside the range (left). The bulk modulus is the curvature at the minimum (right).

### Error bars

The first-order calculation was repeated with a supercell of 1127 atoms, a mesh of 14×14×2 and strains of ±1.0%. Its lowest mode is 0.38 THz. At 300 K the two runs give the following.

| Run | α along a (10⁻⁶/K) | along b | along c | α volume | γ = αBV/Cv | Static B (GPa) | Cp (J/(K mol of atoms)) | Entropy (J/(K mol of atoms)) |
| --- | --- | --- | --- | --- | --- | --- | --- | --- |
| Main | 6.56 | 6.56 | 8.54 | 21.66 | 0.89 | 70.61 | 23.22 | 31.95 |
| Repeated | 6.53 | 6.53 | 8.58 | 21.65 | 0.89 | 70.64 | 23.22 | 31.95 |

The fit over volume was repeated without an outer volume.

| Fit | B (GPa) | α volume (10⁻⁶/K) |
| --- | --- | --- |
| All volumes | 67.67 | 22.59 |
| Without the smallest | 67.71 | 22.65 |
| Without the largest | 67.71 | 22.58 |

The potential was tested against r²SCAN+rVV10 in a cell of 23 atoms of F1, at rest and with every atom moved at random by about 0.06 Å along each axis, one way and then the opposite way. The part of the forces that changes sign is harmonic, and the part that keeps its sign is anharmonic.

| Part | DFT's rms force (eV/Å) | The potential's over DFT's, by least squares | Rms miss |
| --- | --- | --- | --- |
| Harmonic | 0.6525 | 1.03 | 3% |
| Anharmonic | 0.1275 | 0.98 | 4% |

Scaling each set of constants to match DFT gives a further row. The expansion goes as the cubic constants over the square of the harmonic ones, γ as their plain ratio, B as the harmonic ones, and the entropy as −1.5R times their logarithm.

| Value | Source | Arithmetic | Change |
| --- | --- | --- | --- |
| Volume expansion, first order (10⁻⁶/K) | supercell, mesh and strain | 21.65 − 21.66 | −0.01 |
| Volume expansion, first order (10⁻⁶/K) | the two theories | 22.59 − 21.66 | 0.93 |
| Volume expansion, first order (10⁻⁶/K) | the overall force ratio to DFT | 21.66 × (1.03²/0.98 − 1) | 1.79 |
| Volume expansion, quasi-harmonic over volume (10⁻⁶/K) | the two theories | 21.66 − 22.59 | −0.93 |
| Volume expansion, quasi-harmonic over volume (10⁻⁶/K) | the fit's range | 22.65 − 22.59 | 0.06 |
| Volume expansion, quasi-harmonic over volume (10⁻⁶/K) | the overall force ratio to DFT | 22.59 × (1.03²/0.98 − 1) | 1.86 |
| Grüneisen parameter, αBV/Cv | supercell, mesh and strain | 0.89 − 0.89 | 0.00 |
| Grüneisen parameter, αBV/Cv | the two theories | 0.93 × 0.0410, which is BV/Cv in 10⁶ K | 0.04 |
| Grüneisen parameter, αBV/Cv | the overall force ratio to DFT | 0.89 × (1.03/0.98 − 1) | 0.05 |
| Cp (J/(K mol of atoms)) | supercell, mesh and strain | 23.22 − 23.22 | 0.00 |
| Cp (J/(K mol of atoms)) | the expansion's bar | 2 × 2.02/21.66 × 0.13, which is Cp − Cv | 0.02 |
| Vibrational entropy (J/(K mol of atoms)) | supercell, mesh and strain | 31.95 − 31.95 | 0.00 |
| Vibrational entropy (J/(K mol of atoms)) | the overall force ratio to DFT | 1.5R × ln 1.03 | 0.37 |
| Static bulk modulus (GPa) | supercell, mesh and strain | 70.64 − 70.61 | 0.03 |
| Static bulk modulus (GPa) | the overall force ratio to DFT | 70.61 × (1/1.03 − 1) | −2.06 |
| Bulk modulus, quasi-harmonic over volume (GPa) | the fit's range | 67.71 − 67.67 | 0.04 |
| Bulk modulus, quasi-harmonic over volume (GPa) | the overall force ratio to DFT | 67.67 × (1/1.03 − 1) | −1.97 |

A value's bar is the root of the sum of the squares of its changes, and at least one in the last place that is printed.

## The polymorph's values

| At 300 K | Value | Error bar | The bar covers |
| --- | --- | --- | --- |
| Volume expansion, first order (10⁻⁶/K) | 21.7 | ±2.0 | supercell, mesh and strain; the two theories; the overall force ratio to DFT |
| Volume expansion, quasi-harmonic over volume (10⁻⁶/K) | 22.6 | ±2.1 | the two theories; the fit's range; the overall force ratio to DFT |
| Grüneisen parameter, αBV/Cv | 0.89 | ±0.06 | supercell, mesh and strain; the two theories; the overall force ratio to DFT |
| Cp (J/(K mol of atoms)) | 23.22 | ±0.02 | supercell, mesh and strain; the expansion's bar |
| Vibrational entropy (J/(K mol of atoms)) | 31.95 | ±0.37 | supercell, mesh and strain; the overall force ratio to DFT |
| Static bulk modulus (GPa) | 70.6 | ±2.1 | supercell, mesh and strain; the overall force ratio to DFT |
| Bulk modulus, quasi-harmonic over volume (GPa) | 67.7 | ±2.0 | the fit's range; the overall force ratio to DFT |
| Cp (J/(g K)) | 0.330 | ±0.001 | supercell, mesh and strain; the expansion's bar |
| Debye temperature of the hot limit, from the mean square frequency (K) | 379 | not calculated | nothing |

The linear expansion of F1 at 300 K, to first order and in 10⁻⁶/K, is:

| Run | Along a | Along b | Along c | Least principal value | Middle | Greatest |
| --- | --- | --- | --- | --- | --- | --- |
| Main | 6.6 | 6.6 | 8.5 | 6.6 | 6.6 | 8.5 |
| Repeated with other settings | 6.5 | 6.5 | 8.6 | 6.5 | 6.5 | 8.6 |

No bar covers anharmonicity beyond the quasi-harmonic level or the functional's error. The test against DFT enters only as overall ratios of the forces in a fixed cell, and strains nothing, so the potential's error can be far over these bars, most of all in the bulk modulus. Values above room temperature assume that the phase survives. The electrons' heat capacity is left out.
